# The melt: density, structure, diffusion, conductivity and viscosity: TaTlRuO5, polymorph S9

The nominal charges in TaTlRuO5 are Ta +5, Tl +1, Ru +4 and O -2.

Classical molecular dynamics of the melt in a learned interatomic potential, with diffusion from mean squared displacements and viscosity from the Green–Kubo relation. A melt has no memory of a polymorph, so this holds for the composition. The box holds 256 atoms for 82 ps, so the melt cannot part into two liquids or lose a gas as a real one might, and diffusion in so small a box is somewhat too slow. The nuclei are classical, and the potential has no explicit electrons.

A box of 256 atoms was melted at 2400 K and drawn out into a cube. Copies were run at 1.05, 1.2 and 1.35 times 1600 K, from which a slab of polymorph S9 showed signs of melting beside its melt in the runs on the crystal. The melting point may lie well below that. Each settled for 12 ps and was measured for 20 ps at zero pressure, and then ran for 50 ps at its mean volume with a weak thermostat. The time step was 2 fs.

A run is left out if it swelled to over 2.5 times the volume of the crystal at rest, as when something boils off, or if its volume drifted steadily by over 6% from the first three tenths of the measured stretch to the last three. So is any run hotter than one that swelled.

| T (K) | Volume over the crystal's | Drift (%) | Kept |
| --- | --- | --- | --- |
| 1680 | 1.52 ± 0.02 | 0.2 | yes |
| 1920 | 1.66 ± 0.06 | 9.6 | no |
| 2160 | 1.69 ± 0.04 | -4.8 | no |

## Density and heat capacity

The enthalpy is measured from the crystal at rest, whose volume is 11.76 Å³ per atom. Errors are from five blocks, and are doubled, since a melt's blocks are correlated. The density is 1.66054 × 70.799/V, where 70.799 is the mean atomic mass.

| T set (K) | T found (K) | Enthalpy (meV/atom) | V (Å³/atom) | Density (g/cm³) |
| --- | --- | --- | --- | --- |
| 1680 | 1640 | 628.6 ± 6.9 | 17.83 ± 0.22 | 6.593 ± 0.082 |

A melt that is still settling, or boiling, shows a drift. These are successive tenths of each measured stretch, as the enthalpy and V.

| Tenth | 1680 K |
| --- | --- |
| 1 | 628.7, 17.93 |
| 2 | 644.3, 18.10 |
| 3 | 625.1, 17.89 |
| 4 | 614.7, 17.86 |
| 5 | 627.0, 17.58 |
| 6 | 617.6, 17.34 |
| 7 | 616.6, 17.56 |
| 8 | 639.4, 17.89 |
| 9 | 633.3, 18.00 |
| 10 | 639.7, 18.17 |

## Structure

g(r) is the density of one element's atoms at a distance r from another's, over their mean density. It was gathered in steps of 0.05 Å, and is printed in steps of 0.1 Å from the first that isn't empty.

At 1680 K:

| r (Å) | O–O | O–Ru | O–Ta | O–Tl | Ru–Ru | Ru–Ta | Ru–Tl | Ta–Ta | Ta–Tl | Tl–Tl |
| --- | --- | --- | --- | --- | --- | --- | --- | --- | --- | --- |
| 1.55 | 0 | 0.07 | 0 | 0 | 0 | 0 | 0 | 0 | 0 | 0 |
| 1.65 | 0 | 1.20 | 0.32 | 0 | 0 | 0 | 0 | 0 | 0 | 0 |
| 1.75 | 0 | 3.81 | 3.45 | 0 | 0 | 0 | 0 | 0 | 0 | 0 |
| 1.85 | 0 | 5.93 | 7.84 | 0 | 0 | 0 | 0 | 0 | 0 | 0 |
| 1.95 | 0 | 6.53 | 8.08 | 0 | 0 | 0 | 0 | 0 | 0 | 0 |
| 2.05 | 0.01 | 4.97 | 5.34 | 0.06 | 0.01 | 0 | 0 | 0 | 0 | 0 |
| 2.15 | 0.05 | 2.77 | 2.93 | 0.23 | 0.11 | 0 | 0 | 0 | 0 | 0 |
| 2.25 | 0.23 | 1.40 | 1.52 | 0.55 | 0.35 | 0 | 0 | 0 | 0 | 0 |
| 2.35 | 0.61 | 0.73 | 0.78 | 0.91 | 0.64 | 0 | 0 | 0 | 0 | 0 |
| 2.45 | 1.18 | 0.41 | 0.44 | 1.19 | 1.28 | 0.01 | 0 | 0 | 0 | 0 |
| 2.55 | 1.75 | 0.27 | 0.29 | 1.35 | 2.10 | 0.07 | 0.03 | 0 | 0 | 0 |
| 2.65 | 2.19 | 0.23 | 0.21 | 1.42 | 2.13 | 0.16 | 0.07 | 0 | 0 | 0.02 |
| 2.75 | 2.43 | 0.22 | 0.18 | 1.38 | 2.29 | 0.33 | 0.11 | 0.02 | 0 | 0.04 |
| 2.85 | 2.46 | 0.24 | 0.18 | 1.35 | 2.26 | 0.65 | 0.20 | 0.14 | 0 | 0.16 |
| 2.95 | 2.30 | 0.33 | 0.19 | 1.23 | 2.43 | 1.00 | 0.25 | 0.74 | 0.04 | 0.29 |
| 3.05 | 1.94 | 0.39 | 0.22 | 1.19 | 2.64 | 1.48 | 0.47 | 1.51 | 0.10 | 0.54 |
| 3.15 | 1.58 | 0.46 | 0.29 | 1.07 | 2.70 | 1.43 | 0.64 | 2.52 | 0.19 | 0.77 |
| 3.25 | 1.25 | 0.57 | 0.37 | 1.05 | 2.40 | 1.52 | 0.93 | 2.57 | 0.46 | 0.93 |
| 3.35 | 1.01 | 0.68 | 0.49 | 0.96 | 2.06 | 1.49 | 1.10 | 2.74 | 0.69 | 1.11 |
| 3.45 | 0.83 | 0.77 | 0.58 | 0.97 | 2.09 | 1.45 | 1.46 | 2.73 | 1.12 | 1.23 |
| 3.55 | 0.72 | 0.83 | 0.72 | 0.92 | 1.92 | 1.60 | 1.59 | 3.02 | 1.46 | 1.16 |
| 3.65 | 0.72 | 0.88 | 0.80 | 0.86 | 1.64 | 1.63 | 1.70 | 3.43 | 1.52 | 1.34 |
| 3.75 | 0.78 | 0.98 | 0.94 | 0.86 | 1.33 | 1.53 | 1.72 | 3.39 | 1.76 | 1.33 |
| 3.85 | 0.83 | 1.02 | 1.05 | 0.87 | 1.15 | 1.17 | 1.85 | 2.47 | 1.94 | 1.35 |
| 3.95 | 0.84 | 1.09 | 1.11 | 0.86 | 0.85 | 0.93 | 1.79 | 1.72 | 1.94 | 1.27 |
| 4.05 | 0.80 | 1.16 | 1.19 | 0.87 | 0.69 | 0.70 | 1.67 | 1.11 | 1.97 | 1.37 |
| 4.15 | 0.73 | 1.19 | 1.28 | 0.86 | 0.50 | 0.47 | 1.60 | 0.64 | 1.81 | 1.37 |
| 4.25 | 0.70 | 1.23 | 1.42 | 0.89 | 0.51 | 0.50 | 1.54 | 0.56 | 1.58 | 1.28 |
| 4.35 | 0.68 | 1.33 | 1.45 | 0.89 | 0.51 | 0.46 | 1.48 | 0.48 | 1.49 | 1.16 |
| 4.45 | 0.70 | 1.32 | 1.53 | 0.95 | 0.46 | 0.42 | 1.40 | 0.47 | 1.35 | 1.05 |
| 4.55 | 0.75 | 1.29 | 1.45 | 1.00 | 0.53 | 0.50 | 1.30 | 0.49 | 1.17 | 1.08 |
| 4.65 | 0.81 | 1.21 | 1.40 | 0.99 | 0.56 | 0.54 | 1.16 | 0.51 | 1.17 | 1.07 |
| 4.75 | 0.89 | 1.13 | 1.28 | 1.10 | 0.69 | 0.54 | 1.07 | 0.56 | 1.09 | 0.99 |
| 4.85 | 0.96 | 1.02 | 1.18 | 1.08 | 0.75 | 0.60 | 1.01 | 0.54 | 0.88 | 0.95 |
| 4.95 | 1.05 | 0.95 | 1.06 | 1.18 | 0.76 | 0.68 | 1.06 | 0.61 | 0.91 | 0.89 |
| 5.05 | 1.10 | 0.85 | 0.94 | 1.18 | 0.92 | 0.70 | 0.95 | 0.70 | 0.87 | 0.87 |
| 5.15 | 1.14 | 0.82 | 0.88 | 1.19 | 0.86 | 0.75 | 0.88 | 0.80 | 0.85 | 0.90 |
| 5.25 | 1.19 | 0.80 | 0.83 | 1.19 | 0.95 | 0.87 | 0.95 | 0.85 | 0.79 | 0.83 |
| 5.35 | 1.19 | 0.77 | 0.78 | 1.19 | 1.01 | 0.89 | 0.87 | 0.87 | 0.71 | 0.77 |
| 5.45 | 1.18 | 0.77 | 0.78 | 1.14 | 1.03 | 0.96 | 0.92 | 1.04 | 0.81 | 0.80 |
| 5.55 | 1.16 | 0.76 | 0.82 | 1.15 | 1.01 | 0.96 | 0.91 | 1.02 | 0.82 | 0.81 |
| 5.65 | 1.10 | 0.78 | 0.82 | 1.11 | 1.06 | 1.00 | 0.92 | 1.05 | 0.80 | 0.76 |
| 5.75 | 1.08 | 0.81 | 0.80 | 1.08 | 0.97 | 1.01 | 0.91 | 1.12 | 0.81 | 0.78 |
| 5.85 | 1.03 | 0.82 | 0.81 | 1.08 | 1.05 | 1.03 | 0.98 | 1.13 | 0.83 | 0.74 |
| 5.95 | 0.98 | 0.85 | 0.83 | 1.02 | 1.00 | 1.07 | 0.94 | 1.18 | 0.89 | 0.83 |

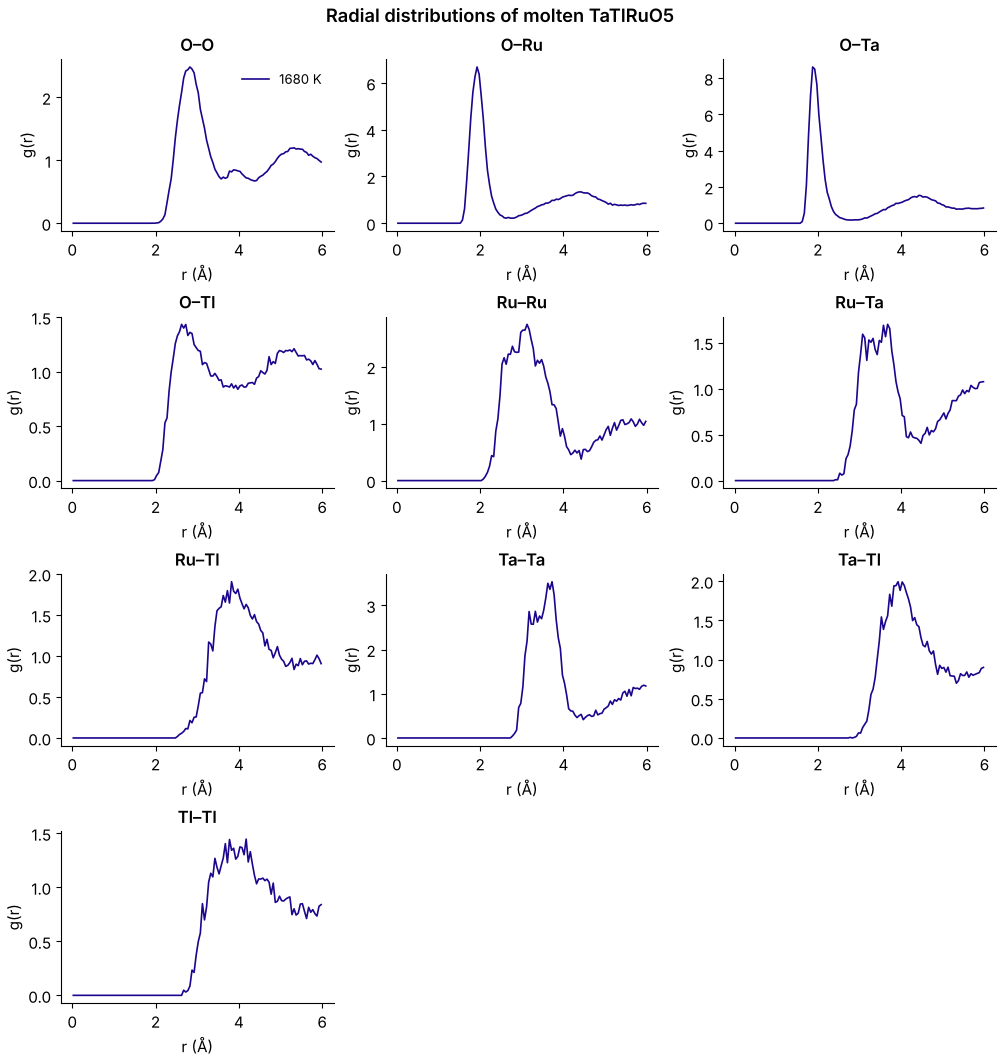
The radial distribution of each pair of elements in molten TaTlRuO5, at 1680 K.

The number of neighbours is the integral of 4πr²ρ g(r) out to the minimum after the first peak, on the finer steps. A peak under 0.8 doesn't count, and a pair is left out unless g(r), smoothed, then falls to under 1 and under 0.6 of the peak within the range gathered.

| T (K) | Pair | Peak (Å) | Height | Minimum (Å) | Of the second round the first | Of the first round the second |
| --- | --- | --- | --- | --- | --- | --- |
| 1680 | O–O | 2.83 | 2.5 | 4.40 | 11.97 | 11.97 |
| 1680 | O–Ru | 1.93 | 6.7 | 2.75 | 0.98 | 4.92 |
| 1680 | O–Ta | 1.88 | 8.6 | 2.85 | 1.10 | 5.51 |
| 1680 | Ru–Ru | 3.12 | 2.7 | 4.45 | 3.18 | 3.18 |
| 1680 | Ru–Ta | 3.68 | 1.7 | 4.45 | 2.05 | 2.05 |
| 1680 | Ru–Tl | 3.83 | 1.9 | 5.35 | 4.65 | 4.65 |
| 1680 | Ta–Ta | 3.73 | 3.5 | 4.50 | 3.43 | 3.43 |
| 1680 | Ta–Tl | 3.93 | 2.0 | 5.35 | 4.33 | 4.33 |
| 1680 | Tl–Tl | 3.78 | 1.4 | 5.85 | 5.04 | 5.04 |

## Diffusion

The mean squared displacement of O, in Å²:

| Time (ps) | 1680 K |
| --- | --- |
| 0.1 | 0.43 |
| 0.2 | 0.69 |
| 0.3 | 0.90 |
| 0.4 | 1.08 |
| 0.7 | 1.53 |
| 1.2 | 2.14 |
| 1.9 | 2.88 |
| 3.1 | 4.09 |
| 5.0 | 5.91 |
| 7.5 | 8.26 |
| 10.0 | 10.56 |
| 12.5 | 12.66 |
| 15.0 | 14.81 |
| 17.5 | 16.43 |
| 20.0 | 18.54 |

The mean squared displacement of Ru, in Å²:

| Time (ps) | 1680 K |
| --- | --- |
| 0.1 | 0.21 |
| 0.2 | 0.43 |
| 0.3 | 0.59 |
| 0.4 | 0.73 |
| 0.7 | 1.09 |
| 1.2 | 1.60 |
| 1.9 | 2.19 |
| 3.1 | 3.16 |
| 5.0 | 4.53 |
| 7.5 | 6.38 |
| 10.0 | 8.07 |
| 12.5 | 9.68 |
| 15.0 | 10.86 |
| 17.5 | 12.43 |
| 20.0 | 13.01 |

The mean squared displacement of Ta, in Å²:

| Time (ps) | 1680 K |
| --- | --- |
| 0.1 | 0.13 |
| 0.2 | 0.28 |
| 0.3 | 0.38 |
| 0.4 | 0.47 |
| 0.7 | 0.67 |
| 1.2 | 0.93 |
| 1.9 | 1.25 |
| 3.1 | 1.81 |
| 5.0 | 2.66 |
| 7.5 | 3.78 |
| 10.0 | 4.81 |
| 12.5 | 5.94 |
| 15.0 | 6.63 |
| 17.5 | 7.45 |
| 20.0 | 8.15 |

The mean squared displacement of Tl, in Å²:

| Time (ps) | 1680 K |
| --- | --- |
| 0.1 | 0.19 |
| 0.2 | 0.64 |
| 0.3 | 1.18 |
| 0.4 | 1.68 |
| 0.7 | 2.81 |
| 1.2 | 4.11 |
| 1.9 | 5.63 |
| 3.1 | 8.22 |
| 5.0 | 12.40 |
| 7.5 | 17.81 |
| 10.0 | 22.91 |
| 12.5 | 28.44 |
| 15.0 | 33.43 |
| 17.5 | 38.69 |
| 20.0 | 42.61 |

D is a sixth of the slope between a tenth and four tenths of the run, with an error from resampling the atoms. The table has it in 10⁻⁵ cm²/s, which is a tenth of an Å²/ps.

| Element | 1680 K |
| --- | --- |
| O | 1.39 ± 0.10 |
| Ru | 0.96 ± 0.14 |
| Ta | 0.61 ± 0.07 |
| Tl | 3.40 ± 0.54 |

## Ionic conductivity

If the ions moved independently with their nominal charges, σ would be Σ N q² D / (V kT), which is 16.02 S/cm when q is in e, D in Å²/ps, V in Å³ and kT in eV. At 1680 K that is 16.02 × (160 × 2² × 0.1393 + 32 × 4² × 0.0961 + 32 × 5² × 0.0610 + 32 × 1² × 0.3403)/(4565 × 0.1448) = 4.80 S/cm. Ions that are bound in a complex move together and carry less. So the second value uses the growth of the squared total dipole, Σ q r, between 1 and 3 ps, in the place of 6 t Σ N q² D. Its error is from five blocks.

| T (K) | Independent (S/cm) | Dipole's growth over 6 t V (e²/Å ps) | Together (S/cm) |
| --- | --- | --- | --- |
| 1680 | 4.80 ± 0.27 | 1.51e-2 ± 1.17e-3 | 1.67 ± 0.13 |

## Viscosity

The viscosity is V/kT times the integral of a shear stress's correlation with itself. Five independent shear stresses were followed, each in two halves of the run, and the error is the standard error of those ten. The table has the integral in mPa s against its upper limit.

| Limit (ps) | 1680 K |
| --- | --- |
| 0.2 | 2.31 ± 0.15 |
| 0.4 | 2.93 ± 0.20 |
| 0.6 | 3.31 ± 0.24 |
| 0.8 | 3.80 ± 0.33 |
| 1.0 | 4.22 ± 0.44 |
| 1.2 | 4.60 ± 0.58 |
| 1.4 | 5.01 ± 0.70 |
| 1.6 | 5.40 ± 0.79 |
| 1.8 | 5.79 ± 0.88 |
| 2.0 | 6.21 ± 0.96 |
| 2.2 | 6.38 ± 1.09 |
| 2.4 | 6.45 ± 1.21 |
| 2.6 | 6.63 ± 1.32 |
| 2.8 | 6.79 ± 1.38 |
| 3.0 | 6.77 ± 1.44 |
| 3.2 | 6.82 ± 1.50 |
| 3.4 | 6.84 ± 1.52 |
| 3.6 | 6.83 ± 1.53 |
| 3.8 | 6.91 ± 1.55 |
| 4.0 | 6.92 ± 1.59 |

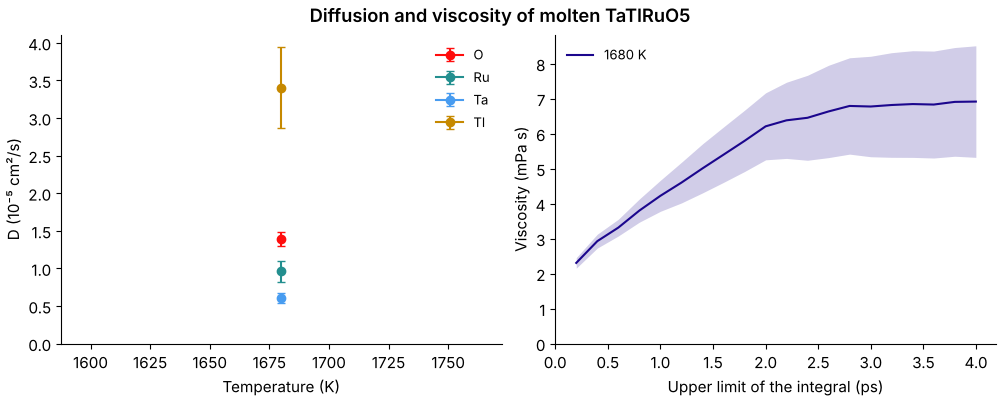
Each element's diffusion coefficient in molten TaTlRuO5 at the one temperature that was kept (left), and the Green–Kubo integral of its shear stress with its standard error (right). Its noise grows with the limit, so a viscosity is read from the first stretch that rises by under 15%, if there is one, and leaves out any later drift.

Noise grows with the limit, so the value taken is the mean over the first stretch, from 0.6, 1, 1.4 or 2 ps to twice that, in which the integral rises by under 15%. Half that stretch's change is added to its error in quadrature. Failing such a stretch the last is used, and gives only a lower limit if the rise is larger than the error. At 1680 K it is 6.69 ± 1.42 mPa s, from 2 to 4 ps.
